# Vibrations at the zone centre, in DFT: FrMnCl3, polymorph S46

The nominal charges in FrMnCl3 are Fr +1, Mn +2 and Cl -1.

## The relaxed cell

A calculation with spin can converge on a state that isn't the lowest. With a U, here 2.74 eV on Mn, several fillings of a partly filled shell can each be self-consistent too. So a single point in r²SCAN+rVV10+U came before the relaxation, on a coarse k-mesh and with scf.lower_state_search set to standard. At that setting our DFT code can try other magnetic orders of the same cell and keep a lower one. It doesn't always try any, and no setting proves that a state is the lowest.

That run ended at an energy of -43763.7439 eV, with a net moment of 0.00 μB in its cell. It left the order that it started from, going from parallel moments on 2 Mn to opposed moments (1 Mn up, 1 Mn down). The relaxed cell has a net moment of 0.00 μB, with opposed moments (1 Mn up, 1 Mn down). The table has each atom that was given a starting moment or ended either run with at least 0.3 μB. These moments needn't add up to the cell's.

| Atom | Start (μB) | After the single point (μB) | Relaxed (μB) |
|---|---:|---:|---:|
| Mn1 | 4.51 | -4.51 | -4.51 |
| Mn2 | 4.51 | 4.51 | 4.51 |

Frequencies are curvatures of the energy at its minimum, and a low one moves a lot with a small error in the structure. So the cell and the atoms were relaxed again with the settings that give the forces: r²SCAN+rVV10 with a Hubbard U of 2.74 eV on Mn in our DFT code, with projector-augmented waves up to 500 eV and a mesh of 4×4×4 k-points through Γ. All the runs here are without spin–orbit coupling. Our DFT code's steps follow, between which the energy can also shift slightly as the basis follows the cell. The aim was forces under 0.004 eV/Å and stresses under 0.01 GPa.

| Step | Energy above the lowest (meV/atom) | Largest force component (eV/Å) | Pressure (GPa) |
| --- | --- | --- | --- |
| 1 | 0.000 | 0.0001 | 0.000 |
| 2 | 0.000 | 0.0001 | 0.000 |

The volume went from 28.782 to 28.782 Å³ per atom. The total energy at rest is -4376.3745 eV per atom, which compares only with runs of the same build and settings and the same U. The space group is P6_3/mmc and the point group 6/mmm. The gap on this mesh is 4.95 eV. The primitive cell that it returned, averaged over that symmetry, has these vectors, as rows in Å. They fix the Cartesian axes x, y and z of every tensor below:

```
 0.0000   0.0000   6.2100
 7.3156   0.0000   0.0000
-3.6578   6.3355   0.0000
```

The conventional cell, to whose axes a, b and c the modes' labels refer, is:

```
 7.3156   0.0000   0.0000
-3.6578   6.3355   0.0000
 0.0000   0.0000   6.2100
```

| Atom | Fractional coordinates in the primitive cell | Moment (μB) |
| --- | --- | --- |
| Cl1 | 0.75000 0.31834 0.15917 | 0.00 |
| Cl2 | 0.75000 0.84083 0.15917 | 0.00 |
| Cl3 | 0.25000 0.15917 0.84083 | 0.00 |
| Cl4 | 0.25000 0.68166 0.84083 | 0.00 |
| Cl5 | 0.75000 0.84083 0.68166 | 0.00 |
| Cl6 | 0.25000 0.15917 0.31834 | 0.00 |
| Mn1 | 0.00000 0.00000 0.00000 | -4.51 |
| Mn2 | 0.50000 0.00000 0.00000 | 4.51 |
| Fr1 | 0.75000 0.33333 0.66667 | 0.00 |
| Fr2 | 0.25000 0.66667 0.33333 | 0.00 |

The spins are collinear and not all parallel, with 0.0 μB in the cell: opposed moments (1 Mn up, 1 Mn down), reached from a parallel start; the lowest order of the magnetic calculations needs a larger cell.

The U is the same as in the magnetic calculations, where it is calculated by linear response. A U belongs to its program's projectors, so this one is our DFT code's alone.

The tensors are averaged over the crystal's symmetry without its spins, which this order may break slightly.

## Displaced cells and force constants

Each atom that symmetry doesn't relate to an earlier one was moved by 0.015 Å, in as many directions as its site's symmetry needs, and in both senses unless symmetry turns one into the other. That takes 4 cells, where there would be 60 without symmetry. Our DFT code returned these energies in eV (at zero smearing) and forces along x, y and z in eV/Å, with the shifts in Å:

```
at rest; energy -43763.744762
Cl1 0.00005 0.00003 0.00000
Cl2 -0.00005 0.00003 0.00000
Cl3 0.00005 -0.00003 0.00000
Cl4 -0.00005 -0.00003 0.00000
Cl5 0.00000 -0.00006 0.00000
Cl6 0.00000 0.00006 0.00000
Mn1 0.00000 0.00000 0.00000
Mn2 0.00000 0.00000 0.00000
Fr1 0.00000 0.00000 0.00000
Fr2 0.00000 0.00000 0.00000

Cl1 moved by 0.01144 0.00000 0.00971; energy -43763.744336
Cl1 -0.04913 -0.01515 -0.02938
Cl2 0.01641 -0.00124 -0.00243
Cl3 -0.00257 0.00054 0.00976
Cl4 0.00107 0.00078 0.00101
Cl5 0.00264 0.00925 -0.00244
Cl6 0.00126 -0.00276 0.00964
Mn1 0.00876 0.00286 -0.00442
Mn2 0.01967 0.00909 0.01614
Fr1 0.00229 -0.00317 0.00022
Fr2 -0.00041 -0.00021 0.00191

Cl1 moved by -0.01144 0.00000 -0.00971; energy -43763.744323
Cl1 0.05101 0.01631 0.03090
Cl2 -0.01668 0.00129 0.00251
Cl3 0.00266 -0.00065 -0.00977
Cl4 -0.00115 -0.00083 -0.00101
Cl5 -0.00260 -0.00935 0.00250
Cl6 -0.00132 0.00294 -0.00988
Mn1 -0.00867 -0.00284 0.00445
Mn2 -0.02147 -0.01031 -0.01772
Fr1 -0.00229 0.00319 -0.00021
Fr2 0.00051 0.00026 -0.00176

Mn1 moved by 0.01144 0.00000 0.00971; energy -43763.744095
Cl1 0.00553 0.00102 -0.00070
Cl2 0.02280 -0.01092 0.01246
Cl3 0.02462 -0.01211 0.01400
Cl4 0.00562 0.00106 -0.00077
Cl5 0.00383 0.01030 0.00617
Cl6 0.00372 0.01062 0.00631
Mn1 -0.05339 0.00003 -0.07443
Mn2 -0.02045 0.00000 0.03632
Fr1 0.00386 -0.00002 0.00032
Fr2 0.00386 0.00002 0.00033

Fr1 moved by 0.01144 0.00000 0.00971; energy -43763.744607
Cl1 0.00234 -0.00316 0.00021
Cl2 0.00225 0.00320 0.00022
Cl3 -0.00046 0.00023 0.00176
Cl4 -0.00046 -0.00023 0.00191
Cl5 0.00780 -0.00006 0.00021
Cl6 -0.00006 0.00001 0.00183
Mn1 0.00388 0.00003 0.00032
Mn2 0.00384 0.00003 0.00033
Fr1 -0.02042 -0.00006 -0.00785
Fr2 0.00130 -0.00001 0.00106
```

The force constants are Φ(iα, jβ) = −ΔF(jβ)/Δu(iα), with the forces at rest taken off. In the first cell the force on Cl1 changes by -0.05650 eV/Å along its shift, so its spring that way is 0.05650/0.015 = 3.767 eV/Å² from this one sense. The two senses are averaged, and symmetry supplies the other atoms.

An exact Φ is symmetric, and each row sums to zero over the atoms, since moving the whole crystal costs nothing. The raw one is asymmetric by 9.4e-05 eV/Å² in root mean square and 0.00043 at most, and its sums miss zero by up to 0.00047. Both faults were taken out. That repair, weighted by the masses and applied to a mode's eigenvector, measures the mode's noise, which is taken as no less than the root-mean-square asymmetry divided by the mode's mean mass, weighted by the squared displacements. For the lowest mode its size is 4.23e-07 eV/Å²/amu, which is worth 521.47 × √4.23e-07 = 0.3 cm⁻¹. A mode whose frequency is under its own noise can't be told from zero.

Each site's own block of Φ gives the springs that hold it when all other atoms stand still, and the frequencies at which it would rattle alone:

| Site | Atoms | Principal springs (eV/Å²) | Lone frequencies (cm⁻¹) |
| --- | --- | --- | --- |
| Cl1 | 6 | 2.00 3.10 5.17 | 124 154 199 |
| Mn1 | 2 | 4.67 4.67 7.67 | 152 152 195 |
| Fr1 | 2 | 0.81 1.79 1.79 | 31 47 47 |

## The modes

Where an element has no stable isotope, one isotope's mass is used: Fr-223. Dividing Φ by the square roots of the two masses gives the dynamical matrix, whose eigenvalues are the squared frequencies. Three are the crystal's rigid translations, which leaves 27 optical modes. The matrix was first split by the point group's representations, so that each mode has a label however close two frequencies lie. By symmetry the optical modes are A1g + E1g + 3E2g, allowed in Raman spectra alone; 2A2u + 3E1u, allowed in infrared spectra alone; A2g + 2B1g + B1u + 2B2u + 2E2u, allowed in neither.

For the highest mode the eigenvalue is 0.2866 eV/Å²/amu, and 521.47 × √0.2866 = 279.1 cm⁻¹. These are transverse frequencies, without the field of a long polar wave. The number of atoms that take part is the inverse of the sum of the squares of their shares of the kinetic energy.

| Mode | cm⁻¹ | THz | Symmetry | Allowed in | Atoms taking part | Kinetic energy and motion |
| --- | --- | --- | --- | --- | --- | --- |
| 1 | 33.2 | 0.99 | B1g | silent | 2.0 | Fr 100% |
| 2 | 43.4 | 1.30 | E2g | Raman | 2.1 | Fr 97% |
| 3 | 44.8 | 1.34 | A2u | infrared | 7.5 | Fr 42%, Cl 36%, Mn 22% |
| 4 | 67.3 | 2.02 | E1u | infrared | 7.6 | Fr 41%, Cl 37%, Mn 22% |
| 5 | 78.8 | 2.36 | A2g | silent | 6.0 | Cl 100% |
| 6 | 92.9 | 2.79 | E2u | silent | 3.2 | Mn 78%, Cl 22% |
| 7 | 110.3 | 3.31 | B1u | silent | 6.0 | Cl 100% |
| 8 | 122.3 | 3.67 | E1g | Raman | 6.0 | Cl 100% |
| 9 | 130.1 | 3.90 | E2g | Raman | 6.3 | Cl 97% |
| 10 | 148.7 | 4.46 | E1u | infrared | 7.6 | Cl 86% |
| 11 | 172.5 | 5.17 | A2u | infrared | 4.4 | Mn 64%, Cl 36%; stretches Mn–Cl |
| 12 | 178.2 | 5.34 | B2u | silent | 6.4 | Cl 54%, Mn 46% |
| 13 | 179.8 | 5.39 | E2g | Raman | 6.0 | Cl 100%; stretches Mn–Cl |
| 14 | 185.5 | 5.56 | E2u | silent | 8.0 | Cl 78%, Mn 22%; stretches Mn–Cl |
| 15 | 209.7 | 6.29 | B1g | silent | 6.0 | Cl 100% |
| 16 | 236.3 | 7.08 | E1u | infrared | 6.0 | Mn 50%, Cl 50%; stretches Mn–Cl |
| 17 | 252.4 | 7.57 | A1g | Raman | 6.0 | Cl 100%; stretches Mn–Cl |
| 18 | 279.1 | 8.37 | B2u | silent | 5.6 | Mn 54%, Cl 46%; stretches Mn–Cl |

The eigenvectors of the lowest and highest modes follow, weighted by mass and of unit length, with one partner of any degenerate set:

| Atom | 33 cm⁻¹ (B1g) | 43 cm⁻¹ (E2g) | 45 cm⁻¹ (A2u) | 252 cm⁻¹ (A1g) | 279 cm⁻¹ (B2u) |
| --- | --- | --- | --- | --- | --- |
| Cl1 | 0.000 0.000 -0.008 | 0.000 0.051 0.000 | 0.000 0.000 0.246 | -0.354 -0.204 0.000 | 0.241 0.139 0.000 |
| Cl2 | 0.000 0.000 -0.008 | 0.047 0.080 0.000 | 0.000 0.000 0.246 | 0.354 -0.204 0.000 | -0.241 0.139 0.000 |
| Cl3 | 0.000 0.000 0.008 | -0.047 -0.080 0.000 | 0.000 0.000 0.246 | -0.354 0.204 0.000 | -0.241 0.139 0.000 |
| Cl4 | 0.000 0.000 0.008 | 0.000 -0.051 0.000 | 0.000 0.000 0.246 | 0.354 0.204 0.000 | 0.241 0.139 0.000 |
| Cl5 | 0.000 0.000 -0.008 | 0.049 0.024 0.000 | 0.000 0.000 0.246 | 0.000 0.408 0.000 | 0.000 -0.278 0.000 |
| Cl6 | 0.000 0.000 0.008 | -0.049 -0.024 0.000 | 0.000 0.000 0.246 | 0.000 -0.408 0.000 | 0.000 -0.278 0.000 |
| Mn1 | 0.000 0.000 0.000 | 0.000 0.000 0.000 | 0.000 0.000 0.331 | 0.000 0.000 0.000 | 0.000 0.000 0.517 |
| Mn2 | 0.000 0.000 0.000 | 0.000 0.000 0.000 | 0.000 0.000 0.331 | 0.000 0.000 0.000 | 0.000 0.000 -0.517 |
| Fr1 | 0.000 0.000 0.707 | 0.367 0.593 0.000 | 0.000 0.000 -0.458 | 0.000 0.000 0.000 | 0.000 0.000 0.000 |
| Fr2 | 0.000 0.000 -0.707 | -0.367 -0.593 0.000 | 0.000 0.000 -0.458 | 0.000 0.000 0.000 | 0.000 0.000 0.000 |

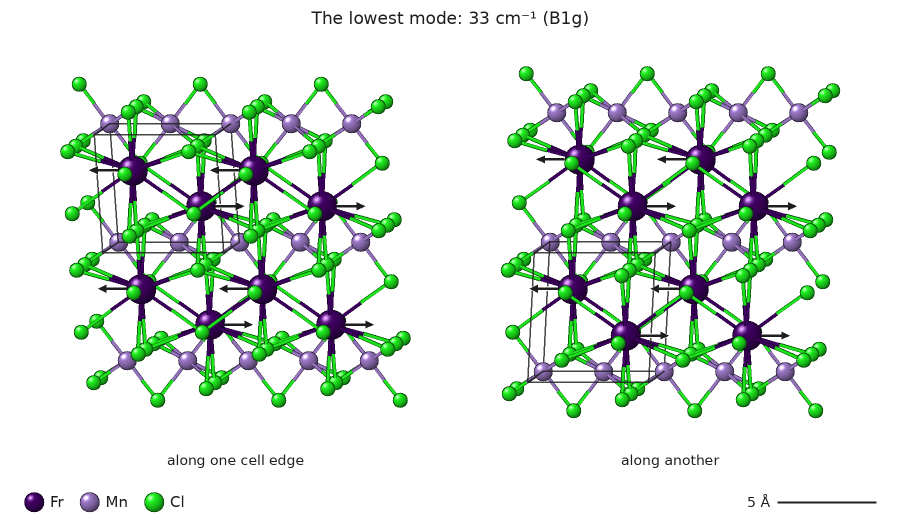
The lowest mode of polymorph S46 of FrMnCl3, at 33 cm⁻¹ (B1g). Its kinetic energy and motion: Fr 100%. The arrows give the atoms' displacements, much enlarged and seen along two edges of the cell. Those under 15% of the largest are left out.

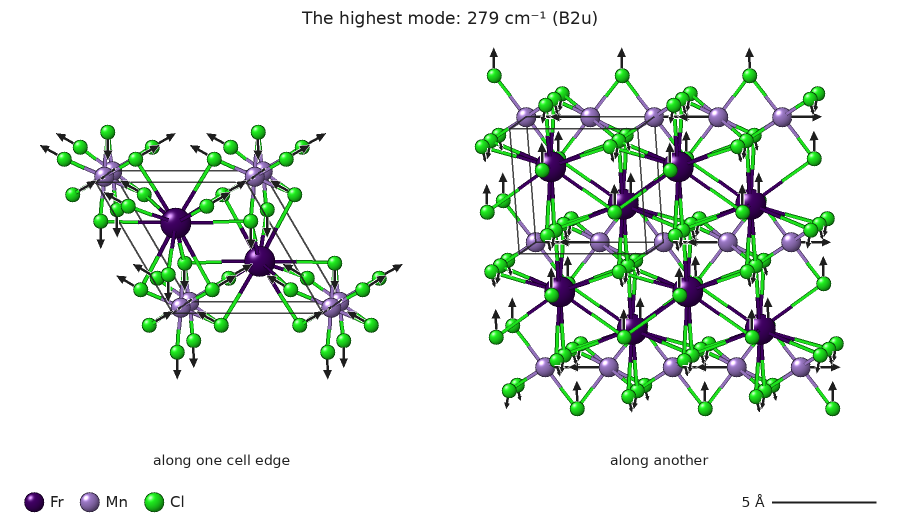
The highest mode of polymorph S46 of FrMnCl3, at 279 cm⁻¹ (B2u). Its kinetic energy and motion: Mn 54%, Cl 46%; stretches Mn–Cl. The arrows give the atoms' displacements, much enlarged and seen along two edges of the cell. Those under 15% of the largest are left out.

## Convergence and error bars

To test the settings, a mode was frozen in, by 0.03 Å for the atom that moves most, in both senses. The table has its normal coordinate Q in Å √amu, and the returned forces projected on it, in eV/(Å √amu). The frequency is 521.47 times the root of (F₋ − F₊)/2Q.

| Mode | k-mesh | Cutoff (eV) | Q | F₊ | F₋ | cm⁻¹ |
| --- | --- | --- | --- | --- | --- | --- |
| 67 cm⁻¹ (E1u) | 4×4×4 | 500 | 0.63083 | -0.010507 | 0.010507 | 67.30 |
| 67 cm⁻¹ (E1u) | 6×6×6 | 500 | 0.63083 | -0.010507 | 0.010507 | 67.30 |
| 67 cm⁻¹ (E1u) | 4×4×4 | 650 | 0.63083 | -0.010510 | 0.010510 | 67.31 |
| 279 cm⁻¹ (B2u) | 4×4×4 | 500 | 0.42985 | -0.123503 | 0.123503 | 279.52 |
| 279 cm⁻¹ (B2u) | 6×6×6 | 500 | 0.42985 | -0.123502 | 0.123502 | 279.52 |
| 279 cm⁻¹ (B2u) | 4×4×4 | 650 | 0.42985 | -0.123626 | 0.123626 | 279.66 |

So the mode at 67 cm⁻¹ (E1u) moves by 0.00 for the finer mesh, 0.01 for the higher cutoff, 0.05 for freezing the mode in place of single atoms and 0.01 for the noise in the force constants, which add in quadrature to ±0.1 cm⁻¹.

So the mode at 279 cm⁻¹ (B2u) moves by 0.00 for the finer mesh, 0.14 for the higher cutoff, 0.37 for freezing the mode in place of single atoms and 0.00 for the noise in the force constants, which add in quadrature to ±0.4 cm⁻¹.

The error bars are numerical, and rounded up. They leave out the functional's own error, which is usually the larger, and all effects of temperature.

## Against the learned potential

The search kept no frequencies for this cell, so they can't be compared.

```
Our DFT code, r²SCAN+rVV10+U with spin, the search for a lower electronic state: 10 atoms (P6_3/mmc at rest), 3×3×3 k-points, 500 eV, 10 s on one NVIDIA H100 GPU
Our DFT code, r²SCAN+rVV10+U with spin, a relaxation of the cell and the atoms: 10 atoms (P6_3/mmc at rest), 4×4×4 k-points, 500 eV, 8 s on one NVIDIA H100 GPU
Our DFT code, r²SCAN+rVV10+U with spin, the forces and stress at rest: 10 atoms (P6_3/mmc at rest), 4×4×4 k-points, 500 eV, 7 s on one NVIDIA H100 GPU
Our DFT code, r²SCAN+rVV10+U with spin, the forces of a displaced cell: 10 atoms (P6_3/mmc at rest), 4×4×4 k-points, 500 eV, 8 s (median of 4 runs) on one NVIDIA H100 GPU
Our DFT code, r²SCAN+rVV10+U with spin, the forces of a frozen mode: 10 atoms (P6_3/mmc at rest), 4×4×4 k-points, 500 eV, 7 s (median of 4 runs) on one NVIDIA H100 GPU
Our DFT code, r²SCAN+rVV10+U with spin, the forces of a frozen mode: 10 atoms (P6_3/mmc at rest), 6×6×6 k-points, 500 eV, 10 s (median of 4 runs) on one NVIDIA H100 GPU
Our DFT code, r²SCAN+rVV10+U with spin, the forces of a frozen mode: 10 atoms (P6_3/mmc at rest), 4×4×4 k-points, 650 eV, 8 s (median of 4 runs) on one NVIDIA H100 GPU
```

## Limits

Only Γ was calculated, so these modes say nothing of distortions that enlarge the cell. They are harmonic, at 0 K.
